# Isotope shifts of the vibrations: Li18ScAlCrGa2FeP12, polymorph F1

The nominal charges in Li18ScAlCrGa2FeP12 are Li +1, Sc +3, Al +3, Cr +3, Ga +3, Fe +3 and P -3.

The state of this polymorph that was run is F1-1.

The modes are from r²SCAN+rVV10 with a Hubbard U of 3.83 eV on Cr and 4.67 eV on Fe, in our DFT code. The log of the vibrations tells of the spins and the U.

Changing an isotope changes the masses and leaves the force constants alone, so the shifts show which atoms each line belongs to. The dynamical matrix was built again from the force constants that were calculated for the vibrations at Γ, with each of the elements below in turn given another mass, and modes were paired by the overlap of their eigenvectors. A star marks a pair whose squared overlap is under 0.7, where the new mass mixes neighbouring modes and the shift means little. The masses are physical constants.

| Element | Usual mass (amu) | Substituted mass (amu) |
| --- | --- | --- |
| Li | 6.940 | 6.015 |
| Cr | 51.996 | 53.939 |
| Fe | 55.845 | 56.935 |
| Ga | 69.723 | 70.925 |

| cm⁻¹ | Symmetry | Li's share (%), and shift with ⁶Li (cm⁻¹) | Cr's share (%), and shift with ⁵⁴Cr (cm⁻¹) | Fe's share (%), and shift with ⁵⁷Fe (cm⁻¹) | Ga's share (%), and shift with ⁷¹Ga (cm⁻¹) |
| --- | --- | --- | --- | --- | --- |
| 95.0 | B | 5, 0.29 | 1, -0.02 | 1, -0.01 | 44, -0.36 |
| 95.7 | B | 4, 0.28 | 18, -0.32 | 20, -0.19 | 16, -0.13 |
| 104.3 | B | 4, 0.28 | 17, -0.34 | 21, -0.22 | 21, -0.20 |
| 105.8 | B | 4, 0.30 | 1, -0.02 | 1, -0.01 | 59, -0.53 |
| 107.1 | A | 3, 0.23 | 6, -0.14 | 15, -0.17 | 42, -0.41 |
| 108.6 | A | 3, 0.25 | 6, -0.11 | 13, -0.12 | 43, -0.38 |
| 130.3 | B | 12, 0.98 | 17, -0.43 | 15, -0.19 | 9, -0.10 |
| 136.3 | A | 16, 1.37 | 16, -0.46 | 4, -0.05 | 9, -0.11 |
| 138.0 | B | 15, 1.27 | 1, -0.02 | 2, -0.02 | 10, -0.12 |
| 139.7 | A | 5, 0.48 | 17, -0.40 | 23, -0.30 | 16, -0.18 |
| 140.6 | B | 21, 1.89 | 2, -0.05 | 4, -0.05 | 4, -0.04 |
| 144.6 | B | 13, 1.30 | 16, -0.40 | 9, -0.12 | 11, -0.13 |
| 152.8 | A | 14, 1.41 | 2, -0.05 | 1, -0.01 | 23, -0.29 |
| 154.6 | B | 10, 1.02 | 1, -0.02 | 7, -0.11 | 26, -0.33 |
| 173.9 | B | 4, 0.41 | 35, -1.12 | 27, -0.46 | 1, -0.01 |
| 179.9 | A | 14, 1.63 | 8, -0.26 | 2, -0.03 | 6, -0.09 |
| 181.2 | B | 15, 1.64 | 5, -0.16 | 0, 0.00 | 1, -0.02 |
| 183.4 | B | 10, 1.22 | 1, -0.03 | 1, -0.02 | 3, -0.05 |
| 186.0 | A | 25, 2.86 | 0, 0.00 | 3, -0.06 | 9, -0.14 |
| 193.1 | B | 22, 2.32 | 3, -0.11 | 0, -0.01 | 22, -0.38 |
| 197.9 | B | 28, 3.57 | 3, -0.10 | 7, -0.12 | 18, -0.30 |
| 198.2 | A | 30, 2.90 | 2, -0.07 | 2, -0.04 | 4, -0.07 |
| 204.4 | A | 35, 5.78* | 6, -0.24 | 2, -0.03 | 2, -0.03 |
| 206.0 | A | 36, 6.40* | 4, -0.12 | 2, -0.03 | 1, -0.02 |
| 206.5 | B | 66, 9.81* | 3, -0.12 | 1, -0.02 | 8, -0.14 |
| 207.0 | B | 52, 6.04 | 1, -0.03 | 3, -0.07 | 17, -0.29 |
| 207.9 | A | 17, 0.78* | 0, 0.00 | 2, -0.03 | 0, -0.01 |
| 213.0 | B | 35, 4.11* | 0, -0.01 | 2, -0.04 | 6, -0.11 |
| 214.6 | B | 38, 5.95 | 7, -0.28 | 5, -0.10 | 9, -0.15 |
| 218.1 | A | 21, 3.12 | 0, -0.01 | 1, -0.02 | 0, -0.01 |
| 221.8 | A | 81, 13.96 | 0, 0.00 | 0, -0.01 | 1, -0.02 |
| 224.3 | A | 19, 2.04 | 0, 0.00 | 0, 0.00 | 0, 0.00 |
| 224.5 | B | 42, 4.66 | 0, -0.02 | 0, -0.01 | 10, -0.19 |
| 227.3 | B | 38, 7.19 | 1, -0.06 | 3, -0.07 | 5, -0.09 |
| 229.7 | B | 73, 12.41 | 4, -0.16 | 3, -0.07 | 0, -0.01 |
| 236.1 | B | 50, 9.34* | 2, -0.08 | 1, -0.02 | 2, -0.05 |
| 242.8 | B | 82, 16.10* | 2, -0.10 | 0, -0.01 | 0, 0.00 |
| 243.0 | A | 28, 3.93 | 3, -0.13 | 5, -0.12 | 5, -0.10 |
| 247.1 | B | 61, 8.46* | 0, -0.01 | 1, -0.01 | 4, -0.09 |
| 247.9 | A | 41, 5.43 | 0, 0.00 | 0, 0.00 | 3, -0.06 |
| 253.4 | A | 58, 9.72 | 3, -0.14 | 1, -0.02 | 2, -0.03 |
| 254.3 | B | 45, 8.79 | 1, -0.04 | 3, -0.07 | 13, -0.27 |
| 257.2 | A | 56, 10.73 | 1, -0.03 | 0, -0.01 | 0, -0.01 |
| 264.7 | B | 59, 10.39 | 1, -0.03 | 4, -0.10 | 3, -0.07 |
| 265.0 | A | 57, 10.59 | 1, -0.05 | 0, -0.01 | 2, -0.04 |
| 270.9 | B | 51, 10.87 | 5, -0.26 | 1, -0.02 | 4, -0.10 |
| 276.0 | A | 18, 3.75 | 0, -0.01 | 0, 0.00 | 0, 0.00 |
| 276.4 | B | 77, 15.72 | 2, -0.10 | 0, 0.00 | 3, -0.07 |
| 279.3 | A | 35, 7.51 | 0, -0.01 | 0, 0.00 | 0, 0.00 |
| 284.7 | B | 64, 12.65 | 4, -0.19 | 2, -0.05 | 0, -0.01 |
| 285.7 | B | 67, 12.95 | 5, -0.27 | 4, -0.10 | 1, -0.01 |
| 287.6 | A | 28, 5.57 | 0, -0.02 | 0, 0.00 | 0, 0.00 |
| 291.1 | B | 65, 15.01 | 0, -0.01 | 1, -0.04 | 4, -0.10 |
| 293.9 | A | 50, 9.81* | 0, 0.00 | 2, -0.05 | 2, -0.04 |
| 295.6 | B | 60, 12.43 | 0, 0.00 | 2, -0.07 | 3, -0.06 |
| 299.6 | B | 64, 14.76 | 1, -0.03 | 3, -0.07 | 1, -0.01 |
| 299.6 | A | 35, 8.27* | 0, -0.01 | 0, -0.01 | 1, -0.02 |
| 305.7 | B | 69, 15.63 | 1, -0.04 | 0, -0.01 | 2, -0.04 |
| 309.7 | B | 57, 13.17 | 0, -0.03 | 2, -0.07 | 3, -0.09 |
| 310.3 | A | 54, 12.58 | 1, -0.06 | 0, -0.02 | 2, -0.04 |
| 314.5 | B | 58, 14.06 | 0, -0.01 | 5, -0.16 | 2, -0.05 |
| 317.5 | A | 48, 7.37 | 6, -0.34 | 7, -0.21 | 0, 0.00 |
| 321.3 | A | 66, 20.07* | 3, -0.15 | 2, -0.07 | 0, 0.00 |
| 323.4 | A | 39, 5.83* | 0, -0.01 | 1, -0.03 | 0, -0.01 |
| 325.9 | B | 47, 11.15 | 5, -0.31 | 4, -0.12 | 1, -0.02 |
| 327.7 | A | 77, 20.21 | 0, 0.00 | 0, 0.00 | 0, 0.00 |
| 328.0 | B | 49, 11.53 | 5, -0.27 | 4, -0.12 | 0, -0.01 |
| 333.1 | B | 61, 17.17 | 1, -0.05 | 4, -0.12 | 1, -0.03 |
| 335.0 | A | 74, 16.99 | 0, 0.00 | 0, -0.01 | 0, -0.01 |
| 337.0 | B | 73, 18.06* | 0, -0.01 | 2, -0.06 | 0, -0.01 |
| 337.9 | A | 74, 19.43 | 0, 0.00 | 0, 0.00 | 0, 0.00 |
| 339.9 | B | 68, 17.05* | 2, -0.10 | 3, -0.09 | 1, -0.02 |
| 346.7 | A | 84, 24.50* | 0, -0.01 | 0, 0.00 | 0, -0.01 |
| 347.3 | A | 70, 15.15* | 0, -0.03 | 0, 0.00 | 0, -0.01 |
| 349.0 | B | 88, 21.45* | 0, 0.00 | 0, 0.00 | 1, -0.02 |
| 351.0 | A | 59, 12.55* | 0, 0.00 | 0, -0.01 | 2, -0.05 |
| 357.6 | A | 66, 20.32* | 0, -0.01 | 1, -0.05 | 2, -0.06 |
| 357.7 | B | 66, 14.35* | 0, -0.02 | 1, -0.04 | 0, -0.01 |
| 359.2 | A | 79, 22.57 | 0, -0.03 | 0, 0.00 | 0, -0.01 |
| 362.0 | B | 72, 18.87 | 2, -0.10 | 2, -0.08 | 1, -0.03 |
| 364.4 | A | 82, 23.04 | 0, 0.00 | 1, -0.04 | 0, -0.01 |
| 364.8 | B | 60, 16.95* | 0, -0.01 | 0, -0.02 | 1, -0.02 |
| 370.3 | A | 78, 22.76 | 0, -0.01 | 1, -0.02 | 1, -0.02 |
| 372.5 | B | 61, 13.69 | 0, -0.02 | 0, -0.02 | 1, -0.03 |
| 374.2 | B | 76, 22.76 | 2, -0.13 | 0, -0.01 | 0, -0.01 |
| 377.4 | B | 83, 22.78* | 1, -0.07 | 1, -0.02 | 0, -0.01 |
| 378.1 | A | 77, 22.24 | 0, -0.03 | 0, -0.02 | 0, -0.01 |
| 379.6 | A | 87, 24.76 | 0, -0.03 | 0, -0.01 | 0, -0.01 |
| 380.6 | B | 77, 23.18* | 0, -0.01 | 1, -0.02 | 1, -0.04 |
| 385.0 | A | 79, 23.72 | 2, -0.14 | 0, -0.02 | 0, -0.01 |
| 389.6 | B | 76, 20.08* | 1, -0.10 | 0, 0.00 | 1, -0.03 |
| 391.8 | A | 83, 24.70 | 3, -0.18 | 0, 0.00 | 0, 0.00 |
| 392.9 | B | 80, 23.09* | 2, -0.17 | 0, -0.01 | 0, -0.01 |
| 397.8 | A | 91, 27.13 | 0, -0.02 | 0, 0.00 | 0, -0.01 |
| 398.3 | B | 64, 23.93* | 1, -0.08 | 0, 0.00 | 1, -0.03 |
| 401.8 | B | 73, 19.39* | 0, -0.02 | 0, 0.00 | 1, -0.04 |
| 405.8 | B | 80, 24.90* | 0, -0.02 | 0, 0.00 | 2, -0.08 |
| 408.9 | B | 89, 28.24 | 0, -0.01 | 0, 0.00 | 1, -0.02 |
| 410.8 | B | 59, 23.14* | 0, 0.00 | 0, 0.00 | 1, -0.05 |
| 412.8 | A | 74, 23.58 | 0, -0.02 | 0, 0.00 | 1, -0.02 |
| 423.0 | B | 58, 22.34 | 0, -0.01 | 0, 0.00 | 4, -0.15 |
| 424.7 | A | 69, 22.86 | 0, -0.01 | 0, 0.00 | 1, -0.04 |
| 435.8 | A | 76, 25.93 | 0, 0.00 | 0, 0.00 | 1, -0.04 |
| 441.3 | B | 70, 24.67 | 0, -0.01 | 0, 0.00 | 3, -0.10 |
| 446.4 | A | 74, 25.83 | 0, 0.00 | 0, 0.00 | 1, -0.04 |

For a small change of mass, or a mode that the element dominates, and unless the mode mixes with a near one of its own symmetry, a shift is close to ω[√(1 − s(1 − m/m′)) − 1], where m and m′ are the two masses and s is the element's share of the kinetic energy. That is exact for a diatomic molecule, and for any mode to first order in the change of mass. For the mode at 409 cm⁻¹ (B) with ⁶Li that is 408.9 × [√(1 − 0.895 × -0.1538) − 1] = 27.22 cm⁻¹, against 28.24 from the whole matrix. The shifts are harmonic, and leave out the change of volume and the disorder of a mixture of isotopes.

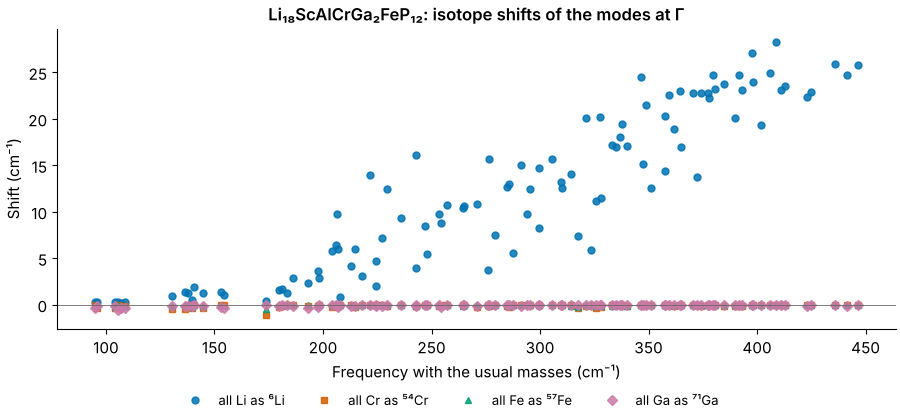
How far each real mode at Γ of polymorph F1 of Li18ScAlCrGa2FeP12 moves when all atoms of one element are given another isotope's mass.
